# Thermoelectric transport: CaAlSClO, polymorph S3

The bands are VASP's, in r²SCAN, with a Hubbard U where the polymorph has one.

The nominal charges in CaAlSClO are Ca +2, Al +3, S -2, Cl -1 and O -2.

## Thermoelectric transport in CaAlSClO (S3)

The values are those of state S3, which stands for the polymorph. The bands, and any rates of scattering, are those of the calculation of the carriers.

### From the bands alone

The Seebeck coefficient S is the mean entropy that a carrier takes with it, over its charge. It depends on how the time between collisions changes with energy, and not on its size, so with few carriers, all of one kind, the bands nearly settle it. Rigid bands are filled to each doping. Two simple models show how much it hangs on the scattering: one time for all carriers, and a rate in proportion to the density of states, as sound waves give. σ/τ is the conductivity for each second of that one time. A mean S is tr(σS)/tr σ, in which each direction counts by its conductivity, so off-diagonal terms can put it outside the three entries shown. The second model's rate can turn the sign of S, which is that model's doing and no prediction. Where heat excites about as many carriers as the doping gives, electrons and holes cancel in S, which then hangs on the gap and on the ratio of their times.

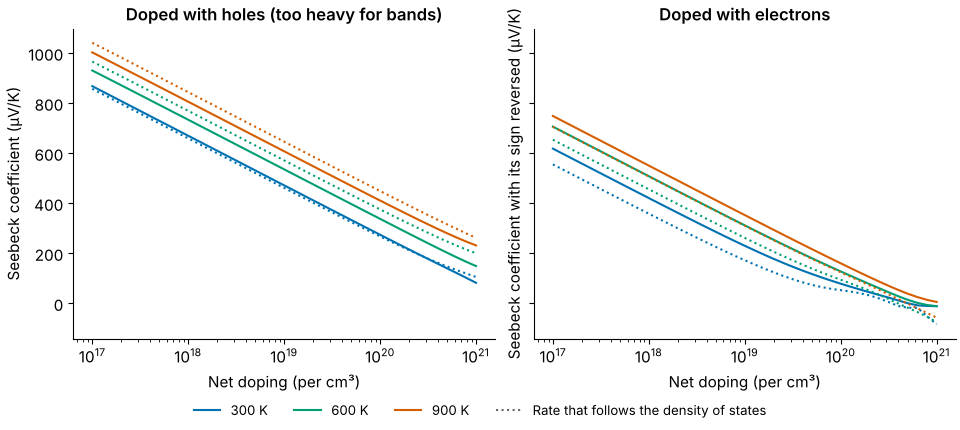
The Seebeck coefficient of CaAlSClO (S3) from its bands alone, for grains side by side. Solid lines give every carrier the same time between collisions, and dotted ones a rate of scattering in proportion to the density of states. Where the carriers are too heavy for bands, the values are only formal.

With holes, which are too heavy for band transport, so that these are formal values, BoltzTraP2's sums give the following, with S in μV/K:

| T (K) | Net doping per cm³ | Fermi level into the band (eV) | S xx | S yy | S zz | Mean S | Mean S in the second model | σ/τ (S/(m s)) |
| --- | --- | --- | --- | --- | --- | --- | --- | --- |
| 300 | 10¹⁷ | −0.217 | +858 | +888 | +846 | +868 | +857 | 2.05×10¹⁴ |
| 300 | 3×10¹⁷ | −0.189 | +764 | +793 | +751 | +774 | +763 | 6.15×10¹⁴ |
| 300 | 10¹⁸ | −0.158 | +660 | +690 | +647 | +670 | +660 | 2.05×10¹⁵ |
| 300 | 3×10¹⁸ | −0.129 | +566 | +595 | +553 | +575 | +565 | 6.14×10¹⁵ |
| 300 | 10¹⁹ | −0.098 | +462 | +492 | +449 | +472 | +462 | 2.04×10¹⁶ |
| 300 | 3×10¹⁹ | −0.069 | +367 | +398 | +354 | +377 | +368 | 6.07×10¹⁶ |
| 300 | 10²⁰ | −0.037 | +264 | +296 | +250 | +275 | +268 | 1.96×10¹⁷ |
| 300 | 3×10²⁰ | −0.004 | +170 | +205 | +156 | +182 | +183 | 5.41×10¹⁷ |
| 300 | 10²¹ | +0.046 | +71 | +100 | +52 | +82 | +106 | 1.43×10¹⁸ |
| 600 | 10¹⁷ | −0.475 | +936 | +923 | +883 | +931 | +966 | 1.44×10¹⁴ |
| 600 | 3×10¹⁷ | −0.418 | +843 | +828 | +788 | +837 | +873 | 4.32×10¹⁴ |
| 600 | 10¹⁸ | −0.356 | +740 | +724 | +684 | +734 | +770 | 1.44×10¹⁵ |
| 600 | 3×10¹⁸ | −0.299 | +645 | +630 | +590 | +639 | +675 | 4.32×10¹⁵ |
| 600 | 10¹⁹ | −0.236 | +542 | +526 | +486 | +536 | +572 | 1.44×10¹⁶ |
| 600 | 3×10¹⁹ | −0.179 | +447 | +431 | +391 | +441 | +478 | 4.30×10¹⁶ |
| 600 | 10²⁰ | −0.115 | +345 | +327 | +286 | +338 | +376 | 1.41×10¹⁷ |
| 600 | 3×10²⁰ | −0.053 | +254 | +229 | +188 | +245 | +286 | 4.08×10¹⁷ |
| 600 | 10²¹ | +0.030 | +171 | +114 | +72 | +149 | +200 | 1.20×10¹⁸ |
| 900 | 10¹⁷ | −0.740 | +1034 | +931 | +899 | +1003 | +1042 | 1.41×10¹⁴ |
| 900 | 3×10¹⁷ | −0.655 | +941 | +837 | +805 | +909 | +948 | 4.24×10¹⁴ |
| 900 | 10¹⁸ | −0.562 | +837 | +733 | +701 | +806 | +844 | 1.41×10¹⁵ |
| 900 | 3×10¹⁸ | −0.476 | +743 | +639 | +606 | +712 | +750 | 4.24×10¹⁵ |
| 900 | 10¹⁹ | −0.383 | +640 | +535 | +503 | +608 | +646 | 1.41×10¹⁶ |
| 900 | 3×10¹⁹ | −0.297 | +545 | +440 | +408 | +514 | +552 | 4.23×10¹⁶ |
| 900 | 10²⁰ | −0.202 | +444 | +335 | +303 | +411 | +449 | 1.41×10¹⁷ |
| 900 | 3×10²⁰ | −0.110 | +354 | +237 | +205 | +320 | +357 | 4.18×10¹⁷ |
| 900 | 10²¹ | +0.007 | +271 | +122 | +91 | +232 | +262 | 1.38×10¹⁸ |

With four different tenths of the k-points left out of the fit, the mean S at 300 K and 10¹⁹ holes per cm³ is +471.1, +472.0, +472.2 and +471.9.

With electrons, BoltzTraP2's sums give the following, with S in μV/K:

| T (K) | Net doping per cm³ | Fermi level into the band (eV) | S xx | S yy | S zz | Mean S | Mean S in the second model | σ/τ (S/(m s)) |
| --- | --- | --- | --- | --- | --- | --- | --- | --- |
| 300 | 10¹⁷ | −0.121 | −627 | −624 | −589 | −619 | −556 | 4.64×10¹⁵ |
| 300 | 3×10¹⁷ | −0.093 | −533 | −529 | −495 | −524 | −461 | 1.39×10¹⁶ |
| 300 | 10¹⁸ | −0.061 | −430 | −426 | −391 | −421 | −359 | 4.63×10¹⁶ |
| 300 | 3×10¹⁸ | −0.031 | −337 | −334 | −298 | −328 | −267 | 1.38×10¹⁷ |
| 300 | 10¹⁹ | +0.005 | −240 | −236 | −197 | −230 | −173 | 4.52×10¹⁷ |
| 300 | 3×10¹⁹ | +0.047 | −161 | −156 | −108 | −150 | −100 | 1.29×10¹⁸ |
| 300 | 10²⁰ | +0.116 | −89 | −83 | −16 | −79 | −53 | 3.77×10¹⁸ |
| 300 | 3×10²⁰ | +0.241 | −36 | −15 | +32 | −26 | −9 | 8.79×10¹⁸ |
| 300 | 10²¹ | +0.473 | +18 | +5 | −91 | +11 | +84 | 8.84×10¹⁸ |
| 600 | 10¹⁷ | −0.303 | −722 | −708 | −648 | −706 | −654 | 3.92×10¹⁵ |
| 600 | 3×10¹⁷ | −0.246 | −627 | −614 | −554 | −612 | −560 | 1.17×10¹⁶ |
| 600 | 10¹⁸ | −0.183 | −524 | −510 | −450 | −508 | −456 | 3.91×10¹⁶ |
| 600 | 3×10¹⁸ | −0.126 | −430 | −416 | −355 | −414 | −362 | 1.17×10¹⁷ |
| 600 | 10¹⁹ | −0.060 | −327 | −313 | −251 | −312 | −262 | 3.86×10¹⁷ |
| 600 | 3×10¹⁹ | +0.006 | −237 | −221 | −157 | −221 | −176 | 1.12×10¹⁸ |
| 600 | 10²⁰ | +0.097 | −143 | −123 | −53 | −128 | −95 | 3.39×10¹⁸ |
| 600 | 3×10²⁰ | +0.229 | −66 | −26 | +23 | −48 | −21 | 7.81×10¹⁸ |
| 600 | 10²¹ | +0.437 | +7 | +54 | −103 | +11 | +75 | 9.16×10¹⁸ |
| 900 | 10¹⁷ | −0.508 | −767 | −742 | −686 | −749 | −706 | 3.24×10¹⁵ |
| 900 | 3×10¹⁷ | −0.423 | −672 | −647 | −592 | −654 | −611 | 9.73×10¹⁵ |
| 900 | 10¹⁸ | −0.329 | −568 | −544 | −488 | −551 | −507 | 3.24×10¹⁶ |
| 900 | 3×10¹⁸ | −0.243 | −474 | −449 | −393 | −456 | −413 | 9.69×10¹⁶ |
| 900 | 10¹⁹ | −0.148 | −371 | −345 | −289 | −353 | −311 | 3.20×10¹⁷ |
| 900 | 3×10¹⁹ | −0.056 | −277 | −251 | −195 | −260 | −219 | 9.35×10¹⁷ |
| 900 | 10²⁰ | +0.060 | −178 | −147 | −93 | −160 | −124 | 2.84×10¹⁸ |
| 900 | 3×10²⁰ | +0.200 | −92 | −48 | −22 | −74 | −40 | 6.50×10¹⁸ |
| 900 | 10²¹ | +0.397 | −16 | +42 | −92 | −6 | +57 | 8.99×10¹⁸ |

With four different tenths of the k-points left out of the fit, the mean S at 300 K and 10¹⁹ electrons per cm³ is −230.5, −230.4, −230.3 and −230.3.

### Limits

The error bar on a Seebeck coefficient from the bands alone is its largest change when a tenth of the k-points is left out of the fit. That covers the sampling alone, and not the functional or the model. No power factor is given for holes. The holes' conductivity mass is over 3 electron masses, so they would go only about an atomic spacing between collisions, and band transport doesn't describe them. No power factor is given for electrons. It would need the static permittivity and the elastic constants of this cell from DFT. The holes are so heavy that they may hop, and the Seebeck coefficient of a band then doesn't apply. The bands are taken as rigid, and as they are at 0 K. Whether the crystal can be doped so far, or survives these temperatures, isn't decided here.
